# Inelastic neutron scattering: Ba5MgZnFeAgBr18, polymorph F1

The nominal charges in Ba5MgZnFeAgBr18 are Ba +2, Mg +2, Zn +2, Fe +2, Ag +2 and Br -1.

The phonons here are calculated in the learned interatomic potential that was used for the structure search.

A neutron that creates a phonon loses that phonon's energy, so the scattering at each momentum transfer Q maps the spectrum. For one mode of angular frequency ω and eigenvector e, the strength is |Σ b·exp(−Q·U·Q/2)·(Q·e)/√m|²·(n + 1)·ħ/(2ω). Σ runs over the primitive cell's N atoms, b is the natural element's coherent scattering length in pymatgen's table, U the atom's mean square displacement, m its mass and n the mode's occupation. The dynamical matrix is taken at Q with the atoms' positions in its phases, so e already holds the phase factor through which the atoms interfere. S(Q, E) is the sum of the strengths in an energy bin, averaged over the directions of Q, and divided by N and by the bin's width. Modes under 0.1 THz are left out.

Polymorph F1's values are those of ordering F1-1 (P1, 27 atoms) alone. It stands for 97% of the weight at 300 K, which is its own and that of any other orderings that weren't calculated and are assigned to it. It is periodic, so disorder among the sites isn't included.

## Polymorph F1

The phonons are the learned potential's, from a supercell of 1242 atoms. In each of 40 shells of Q, 0.25 1/Å thick, 100 vectors were drawn at random. The table gives S(Q, E) in thousandths of fm² per meV and atom, averaged over ranges of Q in 1/Å. Empty rows are skipped. Below the optical modes the scattering comes from few of the vectors, and is the least sure. Warming fills the low modes, but its thermal factor also weakens every one-phonon line, so the warm spectrum can lie under the cold one at high energies.

| Energy (meV) | 20 K, Q 0 to 2 | 20 K, Q 2 to 4 | 20 K, Q 4 to 6 | 20 K, Q 6 to 8 | 20 K, Q 8 to 10 | 300 K, Q 2 to 10 |
| --- | --- | --- | --- | --- | --- | --- |
| 0.0 to 1.0 | 0.8 | 13.4 | 23.5 | 60.5 | 152.7 | 253.2 |
| 1.0 to 1.9 | 1.6 | 37.6 | 91.0 | 142.7 | 254.5 | 477.3 |
| 1.9 to 2.9 | 9.8 | 119.4 | 258.4 | 480.3 | 602.1 | 891.5 |
| 2.9 to 3.9 | 9.4 | 102.6 | 241.3 | 423.6 | 632.6 | 758.1 |
| 3.9 to 4.9 | 10.3 | 104.8 | 255.3 | 434.4 | 630.8 | 667.9 |
| 4.9 to 5.8 | 8.7 | 93.2 | 223.5 | 392.9 | 566.9 | 557.8 |
| 5.8 to 6.8 | 10.1 | 93.0 | 239.9 | 427.2 | 618.6 | 542.9 |
| 6.8 to 7.8 | 9.7 | 86.3 | 207.0 | 371.5 | 541.7 | 433.3 |
| 7.8 to 8.7 | 7.2 | 63.0 | 157.5 | 284.9 | 416.8 | 302.5 |
| 8.7 to 9.7 | 8.7 | 70.3 | 173.5 | 303.7 | 467.3 | 307.3 |
| 9.7 to 10.7 | 8.6 | 64.1 | 168.2 | 301.6 | 443.7 | 273.5 |
| 10.7 to 11.7 | 7.0 | 52.3 | 133.7 | 248.7 | 361.6 | 207.6 |
| 11.7 to 12.6 | 5.6 | 43.0 | 112.5 | 194.5 | 291.7 | 163.1 |
| 12.6 to 13.6 | 6.1 | 45.8 | 115.3 | 200.4 | 304.8 | 161.0 |
| 13.6 to 14.6 | 5.2 | 38.6 | 98.0 | 175.9 | 259.2 | 129.9 |
| 14.6 to 15.5 | 4.9 | 33.9 | 89.0 | 166.1 | 241.0 | 115.5 |
| 15.5 to 16.5 | 4.5 | 31.2 | 80.6 | 147.8 | 223.3 | 100.1 |
| 16.5 to 17.5 | 4.1 | 25.7 | 69.8 | 125.4 | 187.1 | 80.9 |
| 17.5 to 18.4 | 2.2 | 11.2 | 30.4 | 53.9 | 85.8 | 35.8 |
| 18.4 to 19.4 | 1.5 | 9.4 | 24.4 | 43.0 | 64.4 | 27.4 |
| 21.4 to 22.3 | 1.1 | 6.5 | 17.5 | 32.5 | 51.4 | 19.2 |
| 22.3 to 23.3 | 2.3 | 11.5 | 29.5 | 56.3 | 88.4 | 30.0 |
| 23.3 to 24.3 | 2.2 | 7.8 | 22.0 | 41.0 | 63.6 | 18.5 |
| 24.3 to 25.2 | 0.3 | 0.9 | 2.8 | 4.6 | 8.6 | 2.5 |
| 27.2 to 28.2 | 1.6 | 6.5 | 19.5 | 37.4 | 51.0 | 19.9 |
| 28.2 to 29.1 | 1.8 | 7.2 | 20.6 | 37.9 | 60.5 | 20.7 |
| 29.1 to 30.1 | 2.1 | 7.4 | 23.2 | 45.2 | 64.9 | 21.5 |
| 30.1 to 31.1 | 1.2 | 5.1 | 15.0 | 28.7 | 40.7 | 12.8 |
| 31.1 to 32.0 | 0.4 | 1.8 | 5.2 | 10.7 | 15.3 | 4.7 |
| 32.0 to 33.0 | 1.3 | 6.5 | 17.0 | 29.8 | 45.3 | 14.3 |
| 33.0 to 34.0 | 1.8 | 9.6 | 21.9 | 42.0 | 64.6 | 20.1 |
| 35.9 to 36.9 | 0.8 | 3.5 | 10.0 | 19.0 | 27.3 | 8.3 |
| 36.9 to 37.9 | 0.9 | 3.6 | 11.9 | 16.2 | 28.9 | 8.6 |

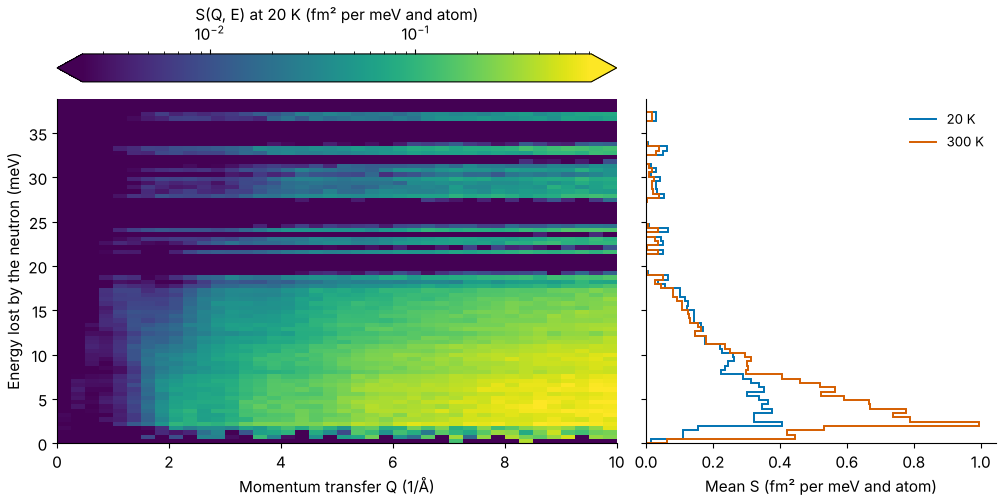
The coherent one-phonon scattering by a powder of F1 at 20 K (left, on a logarithmic scale), and its mean over Q from 2 to 10 1/Å at two temperatures (right). The speckle comes from sampling 100 vectors in each shell of Q.

These are the peaks of the mean spectrum at 20 K. A peak is a bin, 0.49 meV wide, that stands over three combined standard errors above the dip between it and any higher one. The search starts after the first bin that lies wholly above 0.1 THz, and at most the ten highest are listed.

| Energy (meV) | THz | S (fm² per meV and atom) | Standard error of S over ten batches of directions |
| --- | --- | --- | --- |
| 2.2 | 0.53 | 0.4076 | ±0.0097 |
| 3.6 | 0.88 | 0.3769 | ±0.0065 |
| 6.1 | 1.47 | 0.3510 | ±0.0046 |
| 9.5 | 2.29 | 0.2614 | ±0.0038 |
| 12.9 | 3.11 | 0.1695 | ±0.0025 |
| 18.7 | 4.52 | 0.0652 | ±0.0012 |
| 21.6 | 5.22 | 0.0512 | ±0.0009 |
| 24.0 | 5.81 | 0.0666 | ±0.0012 |
| 27.9 | 6.75 | 0.0545 | ±0.0018 |
| 33.3 | 8.04 | 0.0640 | ±0.0016 |

## Limits

As a test, six supercells were drawn from the harmonic phonons' own distribution of displacements, with zero-point motion. This is the rms force that the harmonic constants miss in them, as a share of the whole, at the first of 100, 300 and 600 K where it passes 40%. The test's supercell is smaller than the phonons', and has harmonic constants of its own. A large share need not shift an element's mean frequency much.

| T (K) | All atoms of F1 | Mg | Fe | Zn | Br | Ag | Ba |
| --- | --- | --- | --- | --- | --- | --- | --- |
| 300 | 36% | 35% | 27% | 39% | 34% | 65% | 36% |
| 600 | 64% | 44% | 38% | 51% | 62% | 96% | 52% |

The bars cover the sampling alone. Incoherent scattering, absorption, scattering by several phonons and the modes' widths are left out, as is which Q and E an instrument can reach. In F1 64% of the rms force at 600 K isn't harmonic, so its values at that temperature and above are rough. For Ag in F1 65% of the rms force isn't harmonic at 300 K, so that element's motion is rough from there. No separate long-range electric term is added to the phonons, so the splitting of longitudinal from transverse optical modes is missing at Γ and rough near it. The potential has no spins, and magnetic scattering is left out.
